# Thermoelectric transport: Ta4Se3O19, polymorph S1

The bands are VASP's, in r²SCAN, with a Hubbard U where the polymorph has one.

The nominal charges in Ta4Se3O19 are Ta +5, Se +6 and O -2.

## Thermoelectric transport in Ta4Se3O19 (S1)

The values are those of state S1, which stands for the polymorph. The bands, and any rates of scattering, are those of the calculation of the carriers.

### From the bands alone

The Seebeck coefficient S is the mean entropy that a carrier takes with it, over its charge. It depends on how the time between collisions changes with energy, and not on its size, so with few carriers, all of one kind, the bands nearly settle it. Rigid bands are filled to each doping. Two simple models show how much it hangs on the scattering: one time for all carriers, and a rate in proportion to the density of states, as sound waves give. σ/τ is the conductivity for each second of that one time. A mean S is tr(σS)/tr σ, in which each direction counts by its conductivity, so off-diagonal terms can put it outside the three entries shown. The second model's rate can turn the sign of S, which is that model's doing and no prediction. Where heat excites about as many carriers as the doping gives, electrons and holes cancel in S, which then hangs on the gap and on the ratio of their times.

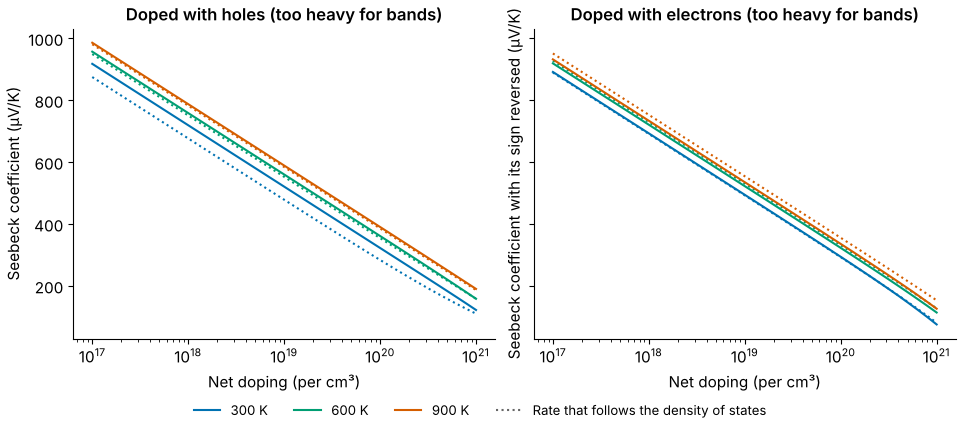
The Seebeck coefficient of Ta4Se3O19 (S1) from its bands alone, for grains side by side. Solid lines give every carrier the same time between collisions, and dotted ones a rate of scattering in proportion to the density of states. Where the carriers are too heavy for bands, the values are only formal.

With holes, which are too heavy for band transport, so that these are formal values, BoltzTraP2's sums give the following, with S in μV/K:

| T (K) | Net doping per cm³ | Fermi level into the band (eV) | S xx | S yy | S zz | Mean S | Mean S in the second model | σ/τ (S/(m s)) |
| --- | --- | --- | --- | --- | --- | --- | --- | --- |
| 300 | 10¹⁷ | −0.223 | +928 | +897 | +926 | +918 | +875 | 2.71×10¹⁴ |
| 300 | 3×10¹⁷ | −0.194 | +833 | +802 | +832 | +823 | +780 | 8.12×10¹⁴ |
| 300 | 10¹⁸ | −0.163 | +730 | +699 | +728 | +719 | +677 | 2.70×10¹⁵ |
| 300 | 3×10¹⁸ | −0.135 | +635 | +604 | +633 | +625 | +582 | 8.11×10¹⁵ |
| 300 | 10¹⁹ | −0.103 | +531 | +500 | +529 | +521 | +479 | 2.70×10¹⁶ |
| 300 | 3×10¹⁹ | −0.075 | +437 | +406 | +435 | +426 | +385 | 8.06×10¹⁶ |
| 300 | 10²⁰ | −0.043 | +333 | +302 | +331 | +323 | +284 | 2.65×10¹⁷ |
| 300 | 3×10²⁰ | −0.012 | +238 | +206 | +236 | +228 | +196 | 7.60×10¹⁷ |
| 300 | 10²¹ | +0.028 | +133 | +98 | +129 | +122 | +110 | 2.18×10¹⁸ |
| 600 | 10¹⁷ | −0.499 | +961 | +943 | +967 | +957 | +949 | 1.60×10¹⁴ |
| 600 | 3×10¹⁷ | −0.442 | +867 | +849 | +872 | +862 | +855 | 4.80×10¹⁴ |
| 600 | 10¹⁸ | −0.380 | +763 | +745 | +768 | +759 | +751 | 1.60×10¹⁵ |
| 600 | 3×10¹⁸ | −0.323 | +668 | +650 | +674 | +664 | +656 | 4.80×10¹⁵ |
| 600 | 10¹⁹ | −0.260 | +565 | +546 | +570 | +560 | +553 | 1.60×10¹⁶ |
| 600 | 3×10¹⁹ | −0.203 | +470 | +452 | +475 | +465 | +458 | 4.78×10¹⁶ |
| 600 | 10²⁰ | −0.140 | +366 | +348 | +371 | +361 | +355 | 1.58×10¹⁷ |
| 600 | 3×10²⁰ | −0.081 | +270 | +252 | +276 | +266 | +261 | 4.58×10¹⁷ |
| 600 | 10²¹ | −0.010 | +161 | +146 | +169 | +158 | +158 | 1.36×10¹⁸ |
| 900 | 10¹⁷ | −0.788 | +982 | +990 | +999 | +986 | +981 | 1.10×10¹⁴ |
| 900 | 3×10¹⁷ | −0.703 | +888 | +895 | +904 | +891 | +886 | 3.31×10¹⁴ |
| 900 | 10¹⁸ | −0.609 | +784 | +791 | +800 | +788 | +783 | 1.10×10¹⁵ |
| 900 | 3×10¹⁸ | −0.524 | +689 | +696 | +706 | +693 | +688 | 3.31×10¹⁵ |
| 900 | 10¹⁹ | −0.431 | +585 | +593 | +602 | +589 | +584 | 1.10×10¹⁶ |
| 900 | 3×10¹⁹ | −0.345 | +491 | +498 | +507 | +494 | +489 | 3.30×10¹⁶ |
| 900 | 10²⁰ | −0.251 | +387 | +395 | +403 | +390 | +386 | 1.09×10¹⁷ |
| 900 | 3×10²⁰ | −0.163 | +291 | +301 | +309 | +295 | +291 | 3.18×10¹⁷ |
| 900 | 10²¹ | −0.061 | +184 | +200 | +204 | +190 | +187 | 9.67×10¹⁷ |

With four different tenths of the k-points left out of the fit, the mean S at 300 K and 10¹⁹ holes per cm³ is +520.8, +520.8, +520.7 and +520.8.

With electrons, which are too heavy for band transport, so that these are formal values, BoltzTraP2's sums give the following, with S in μV/K:

| T (K) | Net doping per cm³ | Fermi level into the band (eV) | S xx | S yy | S zz | Mean S | Mean S in the second model | σ/τ (S/(m s)) |
| --- | --- | --- | --- | --- | --- | --- | --- | --- |
| 300 | 10¹⁷ | −0.247 | −914 | −890 | −910 | −891 | −890 | 2.40×10¹³ |
| 300 | 3×10¹⁷ | −0.218 | −820 | −796 | −815 | −797 | −795 | 7.19×10¹³ |
| 300 | 10¹⁸ | −0.187 | −716 | −692 | −711 | −693 | −691 | 2.40×10¹⁴ |
| 300 | 3×10¹⁸ | −0.159 | −621 | −597 | −617 | −598 | −596 | 7.18×10¹⁴ |
| 300 | 10¹⁹ | −0.127 | −518 | −493 | −513 | −494 | −493 | 2.39×10¹⁵ |
| 300 | 3×10¹⁹ | −0.099 | −423 | −398 | −418 | −399 | −398 | 7.11×10¹⁵ |
| 300 | 10²⁰ | −0.067 | −320 | −292 | −314 | −294 | −293 | 2.31×10¹⁶ |
| 300 | 3×10²⁰ | −0.036 | −227 | −192 | −219 | −195 | −195 | 6.45×10¹⁶ |
| 300 | 10²¹ | +0.003 | −138 | −67 | −118 | −75 | −81 | 1.61×10¹⁷ |
| 600 | 10¹⁷ | −0.518 | −968 | −907 | −952 | −919 | −927 | 1.22×10¹³ |
| 600 | 3×10¹⁷ | −0.461 | −874 | −813 | −857 | −825 | −833 | 3.67×10¹³ |
| 600 | 10¹⁸ | −0.399 | −770 | −709 | −753 | −721 | −729 | 1.22×10¹⁴ |
| 600 | 3×10¹⁸ | −0.342 | −675 | −614 | −659 | −626 | −634 | 3.67×10¹⁴ |
| 600 | 10¹⁹ | −0.280 | −571 | −510 | −555 | −522 | −531 | 1.22×10¹⁵ |
| 600 | 3×10¹⁹ | −0.223 | −477 | −415 | −460 | −427 | −436 | 3.64×10¹⁵ |
| 600 | 10²⁰ | −0.159 | −373 | −310 | −356 | −323 | −331 | 1.19×10¹⁶ |
| 600 | 3×10²⁰ | −0.099 | −277 | −212 | −260 | −226 | −235 | 3.38×10¹⁶ |
| 600 | 10²¹ | −0.026 | −170 | −95 | −151 | −114 | −127 | 9.22×10¹⁶ |
| 900 | 10¹⁷ | −0.795 | −970 | −919 | −959 | −932 | −951 | 8.25×10¹² |
| 900 | 3×10¹⁷ | −0.710 | −875 | −825 | −865 | −837 | −857 | 2.47×10¹³ |
| 900 | 10¹⁸ | −0.616 | −771 | −721 | −761 | −734 | −753 | 8.25×10¹³ |
| 900 | 3×10¹⁸ | −0.531 | −676 | −626 | −666 | −639 | −658 | 2.47×10¹⁴ |
| 900 | 10¹⁹ | −0.438 | −573 | −522 | −562 | −535 | −554 | 8.23×10¹⁴ |
| 900 | 3×10¹⁹ | −0.352 | −478 | −427 | −467 | −440 | −460 | 2.46×10¹⁵ |
| 900 | 10²⁰ | −0.258 | −373 | −323 | −363 | −336 | −356 | 8.06×10¹⁵ |
| 900 | 3×10²⁰ | −0.169 | −276 | −225 | −266 | −239 | −260 | 2.31×10¹⁶ |
| 900 | 10²¹ | −0.061 | −164 | −110 | −155 | −126 | −153 | 6.52×10¹⁶ |

With four different tenths of the k-points left out of the fit, the mean S at 300 K and 10¹⁹ electrons per cm³ is −494.4, −494.4, −494.4 and −494.4.

### Limits

The error bar on a Seebeck coefficient from the bands alone is its largest change when a tenth of the k-points is left out of the fit. That covers the sampling alone, and not the functional or the model. No Hubbard term is added. The moments were started parallel, which needn't be the lowest order, and the cell ended with 2.0 μB. That state is kept at every temperature. That parts the two spins' edges by 11 meV for holes and 820 meV for electrons. Once heat disorders the moments both spins would count alike, which can double a band's effective density of states and add up to (k/e) ln 2 to the size of its Seebeck coefficient. Any open shell's filling is the one in which the run settled, and wasn't compared with others. No power factor is given. Moments that heat has disordered would scatter the carriers and change their bands, which this calculation leaves out. The holes are so heavy that they may hop, and the Seebeck coefficient of a band then doesn't apply. The electrons are so heavy that they may hop, and the Seebeck coefficient of a band then doesn't apply. The bands are taken as rigid, and as they are at 0 K. Whether the crystal can be doped so far, or survives these temperatures, isn't decided here.
